# The electronic properties of each polymorph of AlAsXeO5

The nominal charges in AlAsXeO5 are Al +3, As +5, Xe +2 and O -2. A search with a learned interatomic potential found its low states, of which a few were chosen to stand for the rest. The states were relaxed in DFT (VASP 6.6.1, r²SCAN+rVV10, PAW, a cutoff of 600 eV, no spin-orbit coupling and no U), keeping their symmetry. They were picked by the potential's energies, as the lowest states of the close polymorphs and of some unlike ones, so some low states are left out. The relaxations used a coarser k-mesh than the final energies and bands. Spins started parallel, so other magnetic orders weren't tried here. A structure is given by its space group, its conventional cell in Å and degrees, and one atom of each site, with its Wyckoff position and fractional coordinates. Wave vectors and meshes refer to the primitive cell that was calculated, which isn't always the one printed. An atom's neighbours are those within 1.2 times the distance of its nearest, with each distance scaled by the two atoms' covalent radii, and any within the sum of those radii.

The states, with their space group (at a looser tolerance than in the listed structures), their energy in meV per atom above the lowest in DFT and in the learned potential, their volume in Å³/atom, and their r²SCAN+rVV10 gap in eV:
S1 (an ordered state), P-1: 0.0, 0.0, 19.74, 2.04, spin-polarised
S2 (an ordered state), P1: +0.1, +0.1, 19.76, 2.04, spin-polarised
S9 (an ordered state of polymorph S16), Pm: +1.0, +0.8, 20.82, 2.36, spin-polarised
S7 (an ordered state), C2/m: +1.1, +0.7, 20.83, 2.37, spin-polarised
S6 (an ordered state), P-1: +1.1, +0.7, 20.99, 2.38, spin-polarised
S16 (an ordered state), P1: +1.2, +1.0, 20.76, 2.33, spin-polarised
S8 (an ordered state), P1: +1.2, +0.8, 20.06, 2.05, spin-polarised
S4 (an ordered state), C2/m: +1.3, +0.6, 20.83, 2.42, spin-polarised
S3 (an ordered state), R-3m: +1.3, +0.6, 20.63, 2.41, spin-polarised
S5 (an ordered state), R-3m: +1.4, +0.6, 20.62, 2.41, spin-polarised
S17 (an ordered state), P1: +1.6, +1.1, 20.80, 2.30, spin-polarised
S111 (an ordered state), P1: +11.7, +10.1, 20.54, 2.97, spin-polarised
S109 (an ordered state), Cm: +11.9, +9.1, 23.72, 2.54, spin-polarised
S123 (an ordered state), P1: +14.3, +11.6, 20.99, 3.13, spin-polarised
S147 (an ordered state), P1: +16.9, +13.6, 21.79, 2.99, spin-polarised
S164 (an ordered state), P1: +22.1, +17.6, 25.18, 3.01, spin-polarised

The polymorphs in DFT, with the static energy of the lowest state calculated for each, in meV per atom above the lowest of all and then against the competing mixture:
S1: 0.0, +33.5
S2: +0.1, +33.6
S16: +1.0, +34.5
S7: +1.1, +34.7
S6: +1.1, +34.7
S8: +1.2, +34.7
S4: +1.3, +34.9
S3: +1.3, +34.9
S5: +1.4, +34.9
S17: +1.6, +35.1
S111: +11.7, +45.2
S109: +11.9, +45.4
S123: +14.3, +47.9
S147: +16.9, +50.4
S164: +22.1, +55.6
Of the potential's leading polymorphs, S36, S32 and S15 have no DFT result.
In static DFT AlAsXeO5 lies 33.5 meV/atom above O2, Xe and AlAsO4, which are DFT's lowest mixture of the solids that the potential put in a mixture at any temperature. With the potential's free energies shifted by DFT, the lowest polymorph with DFT and its free energy above the products in meV per atom are S1 at +36.1 at 100 K, S16 at +69.4 at 300 K, S16 at +98.4 at 450 K, S147 at +125.8 at 600 K and S147 at +172.7 at 900 K. On that basis, at 100 K AlAsXeO5 is unstable, and would split into AlAsO4, Xe and O2 gas; at 300, 450, 600 and 900 K it is unstable, and would split into AlAsO4, O2 gas and Xe gas.

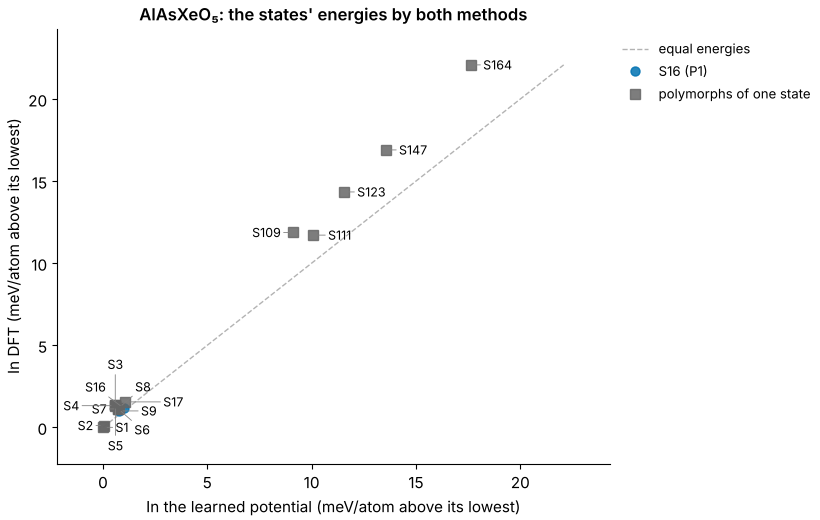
The static energies of the 16 states relaxed in r²SCAN+rVV10 against the learned potential's, by polymorph. Both put S1 lowest. After a common shift the two differ by 1.3 meV/atom, as a root mean square.

## Each polymorph's properties

The polymorphs' properties are for static structures, with no thermal expansion and no shift of the gap by vibrations.

Polymorph S1, which is taken as one ordered structure:
volume: 19.74 Å³/atom
r²SCAN+rVV10 gap: 2.039 eV
r²SCAN+rVV10 direct gap: 2.042 eV
net moment: 0.125 μB/atom
mean inverse hole mass: 0.44 per electron mass
mean inverse electron mass: 0.04 per electron mass

Polymorph S2, which is taken as one ordered structure:
volume: 19.76 Å³/atom
r²SCAN+rVV10 gap: 2.036 eV
r²SCAN+rVV10 direct gap: 2.036 eV
net moment: 0.125 μB/atom
mean inverse hole mass: 0.44 per electron mass
mean inverse electron mass: 0.06 per electron mass

Polymorph S16, which is taken as one ordered structure:
volume: 20.76 Å³/atom
r²SCAN+rVV10 gap: 2.331 eV
r²SCAN+rVV10 direct gap: 2.347 eV
net moment: 0.125 μB/atom
mean inverse hole mass: 0.05 per electron mass
mean inverse electron mass: 0.06 per electron mass

Polymorph S7, which is taken as one ordered structure:
volume: 20.83 Å³/atom
r²SCAN+rVV10 gap: 2.371 eV
r²SCAN+rVV10 direct gap: 2.385 eV
net moment: 0.125 μB/atom
mean inverse hole mass: 0.04 per electron mass
mean inverse electron mass: 0.06 per electron mass

Polymorph S6, which is taken as one ordered structure:
volume: 20.99 Å³/atom
r²SCAN+rVV10 gap: 2.384 eV
r²SCAN+rVV10 direct gap: 2.398 eV
net moment: 0.125 μB/atom
mean inverse hole mass: 0.03 per electron mass
mean inverse electron mass: 0.06 per electron mass

Polymorph S8, which is taken as one ordered structure:
volume: 20.06 Å³/atom
r²SCAN+rVV10 gap: 2.048 eV
r²SCAN+rVV10 direct gap: 2.049 eV
net moment: 0.125 μB/atom
mean inverse hole mass: 0.37 per electron mass
mean inverse electron mass: 0.07 per electron mass

Polymorph S4, which is taken as one ordered structure:
volume: 20.83 Å³/atom
r²SCAN+rVV10 gap: 2.416 eV
r²SCAN+rVV10 direct gap: 2.433 eV
net moment: 0.125 μB/atom
mean inverse hole mass: 0.07 per electron mass
mean inverse electron mass: 0.06 per electron mass

Polymorph S3, which is taken as one ordered structure:
volume: 20.63 Å³/atom
r²SCAN+rVV10 gap: 2.411 eV
r²SCAN+rVV10 direct gap: 2.429 eV
net moment: 0.125 μB/atom
mean inverse hole mass: 0.08 per electron mass
mean inverse electron mass: 0.07 per electron mass

Polymorph S5, which is taken as one ordered structure:
volume: 20.62 Å³/atom
r²SCAN+rVV10 gap: 2.410 eV
r²SCAN+rVV10 direct gap: 2.429 eV
net moment: 0.125 μB/atom
mean inverse hole mass: 0.08 per electron mass
mean inverse electron mass: 0.06 per electron mass

Polymorph S17, which is taken as one ordered structure:
volume: 20.80 Å³/atom
r²SCAN+rVV10 gap: 2.302 eV
r²SCAN+rVV10 direct gap: 2.302 eV
net moment: 0.125 μB/atom
mean inverse hole mass: 0.33 per electron mass
mean inverse electron mass: 0.06 per electron mass

Polymorph S111, which is taken as one ordered structure:
volume: 20.54 Å³/atom
r²SCAN+rVV10 gap: 2.967 eV
r²SCAN+rVV10 direct gap: 3.674 eV
net moment: 0.125 μB/atom
mean inverse hole mass: 0.05 per electron mass
mean inverse electron mass: 0.02 per electron mass

Polymorph S109, which is taken as one ordered structure:
volume: 23.72 Å³/atom
r²SCAN+rVV10 gap: 2.543 eV
r²SCAN+rVV10 direct gap: 2.564 eV
net moment: 0.125 μB/atom
mean inverse hole mass: 0.10 per electron mass
mean inverse electron mass: 0.06 per electron mass

Polymorph S123, which is taken as one ordered structure:
volume: 20.99 Å³/atom
r²SCAN+rVV10 gap: 3.128 eV
r²SCAN+rVV10 direct gap: 3.707 eV
net moment: 0.125 μB/atom
mean inverse hole mass: 0.02 per electron mass
mean inverse electron mass: 0.06 per electron mass

Polymorph S147, which is taken as one ordered structure:
volume: 21.79 Å³/atom
r²SCAN+rVV10 gap: 2.994 eV
r²SCAN+rVV10 direct gap: 3.752 eV
net moment: 0.125 μB/atom
mean inverse hole mass: 0.05 per electron mass
mean inverse electron mass: 0.08 per electron mass

Polymorph S164, which is taken as one ordered structure:
volume: 25.18 Å³/atom
r²SCAN+rVV10 gap: 3.006 eV
r²SCAN+rVV10 direct gap: 3.713 eV
net moment: 0.125 μB/atom
mean inverse hole mass: 0.02 per electron mass
mean inverse electron mass: 0.04 per electron mass

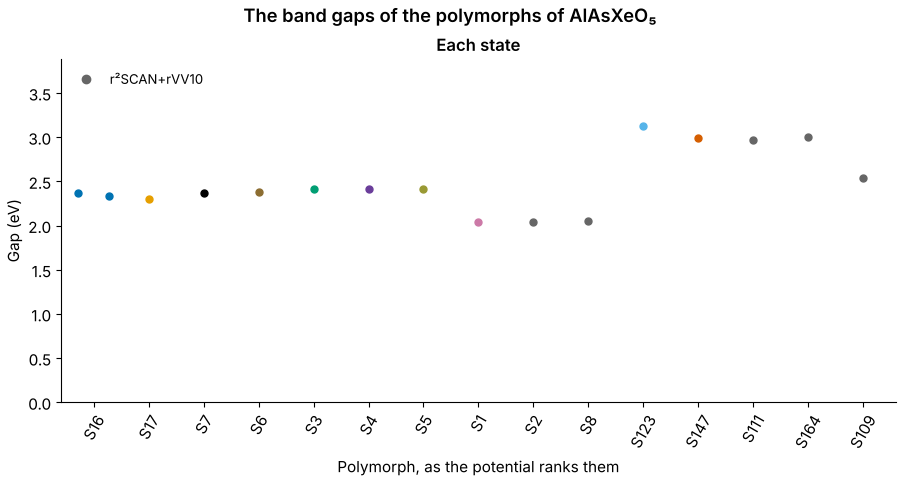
The gaps of each polymorph's states that have DFT; in r²SCAN+rVV10 S16 has 2.33 to 2.36 eV.

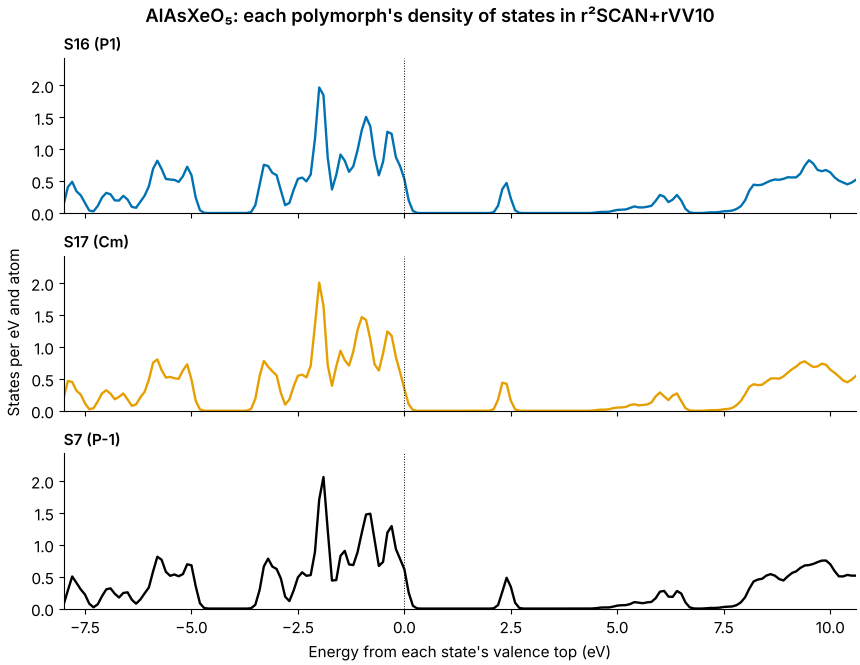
The density of states of S16, S17 and S7, the lowest 3 polymorphs in the potential at 300 K that have DFT. Each state's valence top is put at 0, and each is smeared by 0.1 eV.
